# Charges and bonding: USb3Ir2, polymorph F1

USb3Ir2 is treated as an alloy, with no charges.

Values are for ordering F1-1 (C2/c) alone. It stands for 100% of this polymorph's weight at 300 K, which includes any orderings that have no DFT of their own.

Bader's analysis divides space at the surfaces across which the electron density has no gradient, so that each nucleus has a basin. The basins were found in the density of all electrons, rebuilt from the projector-augmented waves, with the weights of Yu and Trinkle in critic2. The smooth valence density was then added up in them, since a grid can't resolve the cusps at the nuclei.

The cell has 24 atoms, and these vectors in Å, which fix the axes x, y and z and all fractional coordinates: a₁ = (0.0030, 0.0000, -7.1839); a₂ = (-9.1799, 0.0000, 0.0000); a₃ = (-4.5899, 7.9630, 0.0000). The density is that of r²SCAN+rVV10 in VASP at 600 eV, on a 5×4×4 mesh of k-points, and is tabulated on a grid of 108×144×144 points. No Hubbard U is added. The spins are in the lowest collinear order that was found for a cell of 24 atoms, with all parallel.

```
       N       E                     dE             d eps       ncg     rms          rms(c)
DAV:   1     0.102393222795E+05    0.10239E+05   -0.90088E+04 39780   0.167E+04
DAV:   2     0.362727405683E+04   -0.66120E+04   -0.61334E+04 42120   0.343E+03
DAV:   3     0.725089506018E+02   -0.35548E+04   -0.34220E+04 45240   0.932E+02
DAV:   4    -0.914873467405E+03   -0.98738E+03   -0.95621E+03 48600   0.694E+02
DAV:   5    -0.111752834187E+04   -0.20265E+03   -0.18666E+03 48600   0.406E+02
DAV:   6    -0.118937422592E+04   -0.71846E+02   -0.63206E+02 48600   0.243E+02    0.196E+02
DAV:   7    -0.108785967588E+04    0.10151E+03   -0.98312E+02 43980   0.196E+02    0.155E+02
DAV:   8    -0.106865413259E+04    0.19206E+02   -0.28045E+02 48210   0.619E+01    0.134E+02
DAV:   9    -0.143064853211E+04   -0.36199E+03   -0.12352E+03 46080   0.615E+01    0.176E+02
DAV:  10    -0.101750169278E+04    0.41315E+03   -0.84216E+02 43515   0.944E+01    0.281E+01
DAV:  11    -0.104619319499E+04   -0.28692E+02   -0.22313E+02 46215   0.397E+01    0.226E+01
DAV:  12    -0.105484312394E+04   -0.86499E+01   -0.78288E+01 46935   0.162E+01    0.243E+01
DAV:  13    -0.105636167293E+04   -0.15185E+01   -0.22005E+01 48015   0.825E+00    0.234E+01
DAV:  14    -0.105425434378E+04    0.21073E+01   -0.55389E+00 45405   0.576E+00    0.174E+01
DAV:  15    -0.105345639304E+04    0.79795E+00   -0.31727E+00 45405   0.438E+00    0.151E+01
DAV:  16    -0.105296653389E+04    0.48986E+00   -0.63121E-01 46005   0.231E+00    0.154E+01
DAV:  17    -0.105420247985E+04   -0.12359E+01   -0.14030E+00 46290   0.271E+00    0.138E+01
DAV:  18    -0.105529460531E+04   -0.10921E+01   -0.13629E+00 46590   0.290E+00    0.116E+01
DAV:  19    -0.105568539503E+04   -0.39079E+00   -0.30745E-01 46875   0.155E+00    0.111E+01
DAV:  20    -0.105606595419E+04   -0.38056E+00   -0.54120E-01 47730   0.209E+00    0.946E+00
DAV:  21    -0.105622653609E+04   -0.16058E+00   -0.15771E+00 45960   0.471E+00    0.611E+00
DAV:  22    -0.105627174276E+04   -0.45207E-01   -0.29370E-01 47145   0.215E+00    0.594E+00
DAV:  23    -0.105639512602E+04   -0.12338E+00   -0.37811E-01 47100   0.195E+00    0.529E+00
DAV:  24    -0.105646925366E+04   -0.74128E-01   -0.22633E-01 46815   0.138E+00    0.402E+00
DAV:  25    -0.105650370813E+04   -0.34454E-01   -0.68520E-02 46080   0.785E-01    0.409E+00
DAV:  26    -0.105650475122E+04   -0.10431E-02   -0.55655E-03 44130   0.257E-01    0.405E+00
DAV:  27    -0.105650794180E+04   -0.31906E-02   -0.40070E-03 39195   0.211E-01    0.418E+00
DAV:  28    -0.105655111621E+04   -0.43174E-01   -0.40771E-01 44040   0.264E+00    0.263E+00
DAV:  29    -0.105653176903E+04    0.19347E-01   -0.16992E-01 48180   0.159E+00    0.199E+00
DAV:  30    -0.105652491853E+04    0.68505E-02   -0.10804E-01 45270   0.105E+00    0.245E+00
DAV:  31    -0.105658610994E+04   -0.61191E-01   -0.78254E-02 46890   0.118E+00    0.150E+00
DAV:  32    -0.105659257857E+04   -0.64686E-02   -0.45112E-02 45795   0.681E-01    0.169E+00
DAV:  33    -0.105658961956E+04    0.29590E-02   -0.16004E-02 40275   0.585E-01    0.124E+00
DAV:  34    -0.105659468471E+04   -0.50652E-02   -0.15667E-02 39300   0.405E-01    0.556E-01
DAV:  35    -0.105659531199E+04   -0.62728E-03   -0.32879E-03 44715   0.203E-01    0.389E-01
DAV:  36    -0.105659577375E+04   -0.46176E-03   -0.11883E-03 38580   0.119E-01    0.319E-01
DAV:  37    -0.105659650083E+04   -0.72708E-03   -0.16685E-03 37155   0.130E-01    0.223E-01
DAV:  38    -0.105659664319E+04   -0.14237E-03   -0.15063E-03 39420   0.123E-01    0.190E-01
DAV:  39    -0.105659689096E+04   -0.24777E-03   -0.67084E-04 36180   0.881E-02    0.175E-01
DAV:  40    -0.105659721771E+04   -0.32675E-03   -0.38187E-04 35550   0.788E-02    0.149E-01
DAV:  41    -0.105659752781E+04   -0.31010E-03   -0.38212E-04 32760   0.793E-02    0.143E-01
DAV:  42    -0.105659767381E+04   -0.14600E-03   -0.20925E-04 31815   0.747E-02    0.149E-01
DAV:  43    -0.105659786973E+04   -0.19592E-03   -0.18554E-04 31110   0.693E-02    0.135E-01
DAV:  44    -0.105659834333E+04   -0.47360E-03   -0.13774E-03 34395   0.127E-01    0.884E-02
DAV:  45    -0.105659850121E+04   -0.15788E-03   -0.67784E-04 34500   0.854E-02    0.713E-02
DAV:  46    -0.105659860798E+04   -0.10677E-03   -0.40394E-04 32535   0.728E-02    0.577E-02
DAV:  47    -0.105659865103E+04   -0.43048E-04   -0.29142E-04 33540   0.727E-02    0.417E-02
DAV:  48    -0.105659868349E+04   -0.32458E-04   -0.10627E-04 27795   0.457E-02    0.306E-02
DAV:  49    -0.105659869917E+04   -0.15682E-04   -0.53924E-05 26535   0.524E-02    0.268E-02
DAV:  50    -0.105659870499E+04   -0.58182E-05   -0.21694E-05 22005   0.451E-02
   1 F= -.10565987E+04 E0= -.10565724E+04  d E =-.526163E-01  mag=   -10.8237
```

This is critic2's table, with the atoms in order of atomic number. Volumes are in bohr³, each of 0.14818 Å³. The last column has the valence electrons in each basin, and the columns cp, ncp and mult, which label the sites, aren't used. Nor are Pop and Lap, the sums of the whole density and its Laplacian, which the cusps spoil.

```
* Integrated atomic properties
# Integrable properties 1 to 4
# Id   cp   ncp   Name  Z   mult     Volume            Pop             Lap          electrons
  1    1    1      Sb   51  --   1.47755005E+02  4.93351436E+01  4.64432547E-01  1.47597899E+01
  2    2    2      Sb   51  --   1.47901325E+02  4.93593935E+01 -5.77605559E-01  1.47652126E+01
  3    3    3      Sb   51  --   1.47798441E+02  4.93354283E+01 -2.90687836E-01  1.47637946E+01
  4    4    4      Sb   51  --   1.47622752E+02  4.91854392E+01 -2.18709506E+00  1.47579408E+01
  5    5    4      Sb   51  --   1.47622729E+02  4.91854388E+01  5.12084253E-02  1.47579405E+01
  6    6    5      Sb   51  --   1.47606291E+02  4.91245307E+01 -2.44170870E+00  1.47558833E+01
  7    7    5      Sb   51  --   1.47606157E+02  4.91245213E+01 -8.66133994E-01  1.47558740E+01
  8    8    6      Sb   51  --   1.47704004E+02  5.53047519E+01  4.06929925E-01  1.47564639E+01
  9    9    1      Sb   51  --   1.47754969E+02  4.93351430E+01 -2.29572767E-01  1.47597893E+01
  10   10   3      Sb   51  --   1.47798331E+02  4.93354195E+01 -1.83306878E+00  1.47637858E+01
  11   11   2      Sb   51  --   1.47901422E+02  4.93594021E+01  1.20323753E+00  1.47652212E+01
  12   12   6      Sb   51  --   1.47704109E+02  5.53047610E+01  2.12741929E+00  1.47564729E+01
  13   13   7      Ir   77  --   1.53909970E+02  7.65407798E+01  1.73446557E+00  1.82039245E+01
  14   14   8      Ir   77  --   1.53997859E+02  7.31948528E+01 -1.43645875E+00  1.82036382E+01
  15   15   9      Ir   77  --   1.53564026E+02  7.52362861E+01  2.96904757E+00  1.82038158E+01
  16   16   9      Ir   77  --   1.53564035E+02  7.52362860E+01  2.50517776E+00  1.82038157E+01
  17   17   8      Ir   77  --   1.53997064E+02  7.31948486E+01 -3.28620218E+00  1.82036340E+01
  18   18   7      Ir   77  --   1.53910373E+02  7.65407813E+01  1.49370786E+00  1.82039260E+01
  19   19   10     Ir   77  --   1.45102498E+02  7.30499882E+01 -1.07120865E-01  1.79863039E+01
  20   20   10     Ir   77  --   1.45102503E+02  7.30499882E+01 -1.22318070E-01  1.79863039E+01
  21   21   11     U    92  --   1.39317818E+02  8.43176919E+01  5.83627706E-01  1.24565542E+01
  22   22   12     U    92  --   1.39634165E+02  8.38975450E+01  5.44941285E-01  1.23866825E+01
  23   23   12     U    92  --   1.39633745E+02  8.38975422E+01 -2.40887511E+00  1.23866797E+01
  24   24   11     U    92  --   1.39317826E+02  8.43176921E+01  1.70265220E+00  1.24565544E+01
------------------------------------------------------------------------------------------------
  Sum                            3.54382742E+03  1.53576366E+03 -1.24810162E-10  3.72000002E+02
```

critic2 took 4.5 s, reading the grids included, with 16 threads (AMD EPYC).

The basins hold 372.000 of the cell's 372 valence electrons, and fill 525.14 of its 525.14 Å³. An atom's charge is the valence count that the calculation gives it, less the electrons N in its basin. Its radius is that of a sphere of the basin's volume.

The moments are sums of VASP's spin density in soft-edged spheres round the atoms, as large as can be without overlapping (radii U 1.31 Å). They miss the spin between the spheres, so they can lie below VASP's projected moments.

Atoms count as one site here only if symmetry matches them within 0.01 Å. That gives more sites than the space group has, so a label here need not name the same atoms as in this polymorph's spectra.

| Site | Atoms | Fractional position | Valence | N | Charge (e) | Volume (Å³) | Radius (Å) | Moment in a sphere (μB) |
| --- | --- | --- | --- | --- | --- | --- | --- | --- |
| U1 | 2 | 0.765 0.970 0.000 | 14 | 12.457 | +1.543 | 20.64 | 1.70 | -2.16, -2.16 |
| U2 | 2 | 0.514 0.303 0.334 | 14 | 12.387 | +1.613 | 20.69 | 1.70 | -2.38, -2.38 |
| Sb1 | 2 | 0.836 0.053 0.328 | 15 | 14.760 | +0.240 | 21.90 | 1.74 | 0.00, 0.00 |
| Sb2 | 2 | 0.335 0.885 0.412 | 15 | 14.765 | +0.235 | 21.92 | 1.74 | 0.00, 0.00 |
| Sb3 | 2 | 0.694 0.642 0.412 | 15 | 14.764 | +0.236 | 21.90 | 1.74 | 0.00, 0.00 |
| Sb4 | 2 | 0.693 0.886 0.672 | 15 | 14.758 | +0.242 | 21.88 | 1.73 | 0.00, 0.00 |
| Sb5 | 2 | 0.336 0.641 0.917 | 15 | 14.756 | +0.244 | 21.87 | 1.73 | 0.00, 0.00 |
| Sb6 | 2 | 0.693 0.381 0.917 | 15 | 14.757 | +0.243 | 21.89 | 1.74 | 0.00, 0.00 |
| Ir1 | 2 | 0.015 0.818 0.847 | 17 | 18.204 | -1.204 | 22.81 | 1.76 | +0.05, +0.05 |
| Ir2 | 2 | 0.014 0.273 0.848 | 17 | 18.204 | -1.204 | 22.82 | 1.76 | +0.05, +0.05 |
| Ir3 | 2 | 0.514 0.119 0.702 | 17 | 18.204 | -1.204 | 22.76 | 1.76 | +0.06, +0.06 |
| Ir4 | 2 | 0.014 0.304 0.333 | 17 | 17.986 | -0.986 | 21.50 | 1.73 | -0.05, -0.05 |

For an error bar the charges were found again in r²SCAN with lighter settings: 500 eV, a 3×3×3 mesh, a grid of 90×108×120 points and no rVV10.

```
* Integrated atomic properties
# Integrable properties 1 to 4
# Id   cp   ncp   Name  Z   mult     Volume            Pop             Lap          electrons
  1    1    1      Sb   51  --   1.47590345E+02  4.93720974E+01  1.58388860E+01  1.47585391E+01
  2    2    2      Sb   51  --   1.47856963E+02  4.94438780E+01  9.77145993E+00  1.47661531E+01
  3    3    3      Sb   51  --   1.47927821E+02  4.80967586E+01  9.39662524E-01  1.47675638E+01
  4    4    4      Sb   51  --   1.47459111E+02  4.82965600E+01  4.23386528E+00  1.47567635E+01
  5    5    4      Sb   51  --   1.47467918E+02  4.82016276E+01 -1.65573807E+00  1.47568245E+01
  6    6    5      Sb   51  --   1.47758979E+02  4.93162191E+01  1.10255295E+01  1.47598241E+01
  7    7    5      Sb   51  --   1.47593863E+02  4.92879059E+01  7.67770875E+00  1.47571112E+01
  8    8    6      Sb   51  --   1.47687205E+02  4.95057197E+01  1.02962481E+01  1.47575539E+01
  9    9    1      Sb   51  --   1.47598250E+02  4.95890539E+01 -1.07799135E+00  1.47585773E+01
  10   10   3      Sb   51  --   1.47748759E+02  4.82270100E+01  4.64566135E+00  1.47647270E+01
  11   11   2      Sb   51  --   1.48036591E+02  4.97513137E+01 -3.44599447E+00  1.47689957E+01
  12   12   6      Sb   51  --   1.47853573E+02  4.94922301E+01  9.96577448E+00  1.47602836E+01
  13   13   7      Ir   77  --   1.54025881E+02  7.30475357E+01  1.11771874E+01  1.82047226E+01
  14   14   8      Ir   77  --   1.54021310E+02  7.29224001E+01 -4.29842599E+00  1.82038999E+01
  15   15   9      Ir   77  --   1.53730705E+02  7.95674494E+01  6.65904519E+00  1.82042485E+01
  16   16   9      Ir   77  --   1.53731262E+02  7.17431479E+01 -9.90299475E-01  1.82042490E+01
  17   17   8      Ir   77  --   1.54114708E+02  7.81583237E+01 -6.97838149E+00  1.82044354E+01
  18   18   7      Ir   77  --   1.53932194E+02  7.56477776E+01  7.01460757E-01  1.82041831E+01
  19   19   10     Ir   77  --   1.44940122E+02  7.67075925E+01  8.76776282E-02  1.79820529E+01
  20   20   10     Ir   77  --   1.44941517E+02  7.67184940E+01  8.90463695E-03  1.79820673E+01
  21   21   11     U    92  --   1.39164173E+02  9.27901701E+01 -4.13893493E+01  1.24511704E+01
  22   22   12     U    92  --   1.39741095E+02  8.77974274E+01  6.80089747E+00  1.23874199E+01
  23   23   12     U    92  --   1.39741404E+02  8.77962243E+01 -3.03453490E+00  1.23874368E+01
  24   24   11     U    92  --   1.39163670E+02  9.27871177E+01 -3.69592540E+01  1.24512008E+01
------------------------------------------------------------------------------------------------
  Sum                            3.54382742E+03  1.55426403E+03 -9.83177983E-11  3.72000004E+02
```

critic2 took 4.6 s, reading the grids included, with 16 threads (AMD EPYC).

The error bar is the size of the change in each element's mean. It covers the settings, but neither the functional nor the choice of how to divide space.

| Element | First run (e) | Lighter settings (e) | ± |
| --- | --- | --- | --- |
| U | +1.578 | +1.581 | 0.002 |
| Sb | +0.240 | +0.239 | 0.001 |
| Ir | -1.149 | -1.149 | 0.001 |

Hirshfeld's rule divides space otherwise. It shares the density at each point among the atoms in proportion to their free, neutral densities, and usually gives smaller charges. Here it was applied to the smooth valence density of the first run.

```
* Integrated atomic properties
# Integrable properties 1 to 4
# Id   cp   ncp   Name  Z   mult     Volume            Pop             Lap          electrons
  1    1    1      Sb   51  --   1.48312188E+02  4.94463846E+01  4.06081951E-01  1.48745959E+01
  2    2    2      Sb   51  --   1.48385145E+02  4.94660773E+01  4.02072033E-01  1.48754465E+01
  3    3    3      Sb   51  --   1.48324120E+02  4.94433514E+01  4.06556434E-01  1.48752708E+01
  4    4    4      Sb   51  --   1.48241310E+02  4.92983974E+01  4.14916927E-01  1.48744661E+01
  5    5    4      Sb   51  --   1.48241310E+02  4.92983974E+01  4.13444908E-01  1.48744661E+01
  6    6    5      Sb   51  --   1.48284643E+02  4.92387006E+01  4.20565399E-01  1.48735980E+01
  7    7    5      Sb   51  --   1.48284643E+02  4.92387006E+01  4.20936595E-01  1.48735980E+01
  8    8    6      Sb   51  --   1.48362021E+02  5.54183599E+01  3.80575845E-01  1.48736137E+01
  9    9    1      Sb   51  --   1.48312188E+02  4.94463846E+01  4.11829764E-01  1.48745959E+01
  10   10   3      Sb   51  --   1.48324120E+02  4.94433514E+01  4.10718344E-01  1.48752708E+01
  11   11   2      Sb   51  --   1.48385145E+02  4.94660773E+01  4.07467662E-01  1.48754465E+01
  12   12   6      Sb   51  --   1.48362021E+02  5.54183599E+01  3.80710410E-01  1.48736137E+01
  13   13   7      Ir   77  --   1.27887925E+02  7.56424726E+01 -1.89274209E+00  1.73098819E+01
  14   14   8      Ir   77  --   1.27954721E+02  7.22968931E+01 -1.86549778E+00  1.73099522E+01
  15   15   9      Ir   77  --   1.27676894E+02  7.43388784E+01 -1.88643106E+00  1.73107330E+01
  16   16   9      Ir   77  --   1.27676894E+02  7.43388784E+01 -1.88427754E+00  1.73107330E+01
  17   17   8      Ir   77  --   1.27954721E+02  7.22968931E+01 -1.86592439E+00  1.73099522E+01
  18   18   7      Ir   77  --   1.27887925E+02  7.56424726E+01 -1.89139566E+00  1.73098819E+01
  19   19   10     Ir   77  --   1.25681584E+02  7.23310734E+01 -1.65488697E+00  1.72681034E+01
  20   20   10     Ir   77  --   1.25681584E+02  7.23310734E+01 -1.65535064E+00  1.72681034E+01
  21   21   11     U    92  --   1.85590259E+02  8.56606137E+01  2.47040169E+00  1.37831018E+01
  22   22   12     U    92  --   1.87212899E+02  8.53006253E+01  2.38963365E+00  1.37712377E+01
  23   23   12     U    92  --   1.87212899E+02  8.53006253E+01  2.39012333E+00  1.37712377E+01
  24   24   11     U    92  --   1.85590259E+02  8.56606137E+01  2.47047118E+00  1.37831018E+01
------------------------------------------------------------------------------------------------
  Sum                            3.54382742E+03  1.53576366E+03  1.51759938E-10  3.72000002E+02
```

critic2 took 10.5 s, reading the grids included, with 16 threads (AMD EPYC).

| Element | Valence | Mean N | Hirshfeld charge (e) | Bader charge (e) |
| --- | --- | --- | --- | --- |
| U | 14 | 13.777 | +0.223 | +1.578 |
| Sb | 15 | 14.875 | +0.126 | +0.240 |
| Ir | 17 | 17.300 | -0.300 | -1.149 |

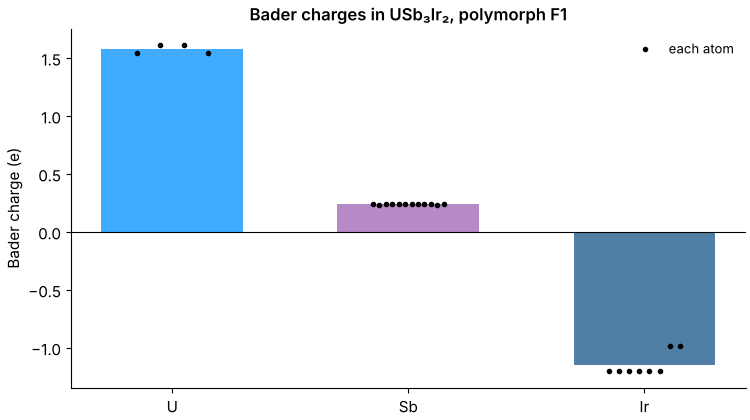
The Bader charge of each atom (dots) and each element's mean (bars).

Neighbours are pairs with no third atom in the sphere that they span, and within 1.2 times either atom's nearest distance, with each distance scaled by the two covalent radii. A contact with under a fifth of the density of the densest one between the same elements is left out, as is one whose line dips twice. Along each pair's straight line the density of all electrons was interpolated, and its least value found. That lies close to the bond critical point of an unbent bond. It is low where closed shells touch, and higher where electrons are shared. Its place divides the distance into two radii.

| Pair | Distance (Å) | In the cell | Least density (e/Å³) | First radius (Å) | Second radius (Å) |
| --- | --- | --- | --- | --- | --- |
| Sb4–Ir3 | 2.618 | 2 | 0.516 | 1.28 | 1.34 |
| Sb1–Ir3 | 2.619 | 2 | 0.515 | 1.28 | 1.34 |
| Sb2–Ir2 | 2.621 | 2 | 0.514 | 1.31 | 1.31 |
| Sb3–Ir1 | 2.621 | 2 | 0.514 | 1.31 | 1.31 |
| Sb5–Ir1 | 2.621 | 2 | 0.513 | 1.31 | 1.31 |
| Sb6–Ir2 | 2.622 | 2 | 0.513 | 1.31 | 1.31 |
| Sb4–Ir4 | 2.650 | 2 | 0.494 | 1.30 | 1.35 |
| Sb1–Ir4 | 2.651 | 2 | 0.493 | 1.30 | 1.35 |
| Sb5–Ir4 | 2.651 | 2 | 0.493 | 1.30 | 1.35 |
| Sb6–Ir4 | 2.652 | 2 | 0.493 | 1.30 | 1.35 |
| Sb3–Ir4 | 2.653 | 2 | 0.491 | 1.30 | 1.35 |
| Sb2–Ir4 | 2.654 | 2 | 0.490 | 1.30 | 1.35 |
| Sb5–Ir1 | 2.708 | 2 | 0.449 | 1.33 | 1.38 |
| Sb6–Ir2 | 2.708 | 2 | 0.448 | 1.33 | 1.38 |
| Sb4–Ir1 | 2.709 | 2 | 0.448 | 1.33 | 1.38 |
| Sb1–Ir2 | 2.710 | 2 | 0.447 | 1.33 | 1.38 |
| Sb3–Ir3 | 2.717 | 2 | 0.442 | 1.33 | 1.39 |
| Sb2–Ir3 | 2.718 | 2 | 0.441 | 1.33 | 1.39 |
| Sb2–Sb3 | 2.919 | 2 | 0.357 | 1.46 | 1.46 |
| Sb5–Sb6 | 2.920 | 2 | 0.357 | 1.46 | 1.46 |
| Sb1–Sb4 | 2.925 | 2 | 0.354 | 1.46 | 1.46 |
| U2–Ir1 | 2.888 | 2 | 0.413 | 1.47 | 1.42 |
| U2–Ir2 | 2.895 | 2 | 0.408 | 1.48 | 1.42 |
| U2–Ir3 | 2.930 | 2 | 0.384 | 1.49 | 1.44 |
| U1–Ir3 | 2.970 | 2 | 0.369 | 1.51 | 1.46 |
| U1–Ir3 | 2.979 | 2 | 0.364 | 1.52 | 1.46 |
| U1–Ir2 | 3.004 | 2 | 0.343 | 1.50 | 1.50 |
| U1–Ir1 | 3.010 | 2 | 0.339 | 1.50 | 1.50 |
| U1–Ir1 | 3.012 | 2 | 0.337 | 1.51 | 1.51 |
| U1–Ir2 | 3.012 | 2 | 0.338 | 1.51 | 1.51 |
| U2–Ir4 | 3.592 | 4 | 0.141 | 1.69 | 1.90 |
| U2–Sb3 | 3.260 | 2 | 0.193 | 1.63 | 1.63 |
| U2–Sb2 | 3.260 | 2 | 0.194 | 1.63 | 1.63 |
| U2–Sb4 | 3.274 | 2 | 0.190 | 1.64 | 1.64 |
| U2–Sb1 | 3.276 | 2 | 0.189 | 1.64 | 1.64 |
| U2–Sb5 | 3.282 | 2 | 0.187 | 1.64 | 1.64 |
| U2–Sb6 | 3.282 | 2 | 0.187 | 1.64 | 1.64 |
| U1–Sb5 | 3.495 | 2 | 0.138 | 1.68 | 1.82 |
| U1–Sb6 | 3.496 | 2 | 0.138 | 1.68 | 1.82 |
| U1–Sb1 | 3.498 | 2 | 0.138 | 1.68 | 1.82 |
| U1–Sb4 | 3.499 | 2 | 0.138 | 1.68 | 1.82 |
| U1–Sb3 | 3.505 | 2 | 0.137 | 1.68 | 1.82 |
| U1–Sb2 | 3.505 | 2 | 0.137 | 1.68 | 1.82 |
| U2–Sb1 | 3.743 | 2 | 0.116 | 1.76 | 1.98 |
| U2–Sb4 | 3.747 | 2 | 0.116 | 1.76 | 1.99 |
| U2–Sb3 | 3.752 | 2 | 0.118 | 1.76 | 1.99 |
| U2–Sb5 | 3.756 | 2 | 0.118 | 1.77 | 1.99 |
| U2–Sb2 | 3.756 | 2 | 0.118 | 1.77 | 1.99 |
| U2–Sb6 | 3.758 | 2 | 0.117 | 1.77 | 1.99 |
| U1–U1 | 3.592 | 2 | 0.120 | 1.80 | 1.80 |

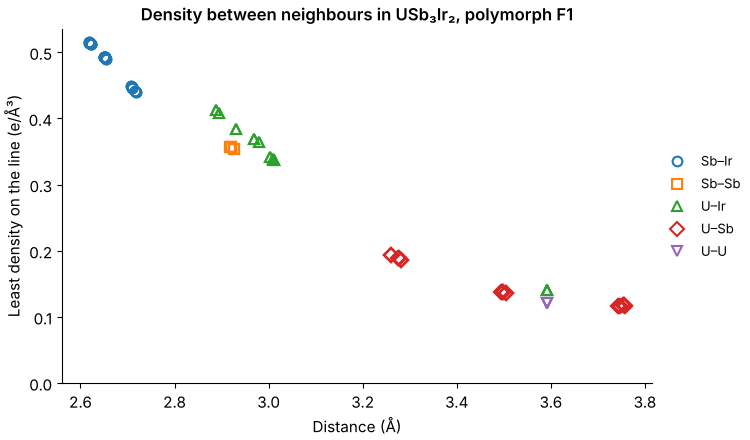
The least electron density on the straight line between each pair of neighbours, against their distance.

This is the density in e/Å³ along the densest contact of each pair of elements, against the share of the way from the first atom to the second.

| Share | Sb–Ir, 2.62 Å | Sb–Sb, 2.92 Å | U–Ir, 2.89 Å | U–Sb, 3.26 Å | U–U, 3.59 Å |
| --- | --- | --- | --- | --- | --- |
| 0.15 | 24.7 | 19.1 | 26.5 | 16.8 | 11.3 |
| 0.20 | 10.5 | 6.57 | 8.58 | 5.38 | 3.83 |
| 0.25 | 3.78 | 2.19 | 3.78 | 2.48 | 1.71 |
| 0.30 | 1.57 | 0.947 | 2.02 | 1.22 | 0.769 |
| 0.35 | 0.87 | 0.57 | 1.13 | 0.608 | 0.358 |
| 0.40 | 0.623 | 0.433 | 0.678 | 0.328 | 0.196 |
| 0.45 | 0.539 | 0.374 | 0.474 | 0.219 | 0.136 |
| 0.50 | 0.516 | 0.357 | 0.414 | 0.194 | 0.12 |
| 0.55 | 0.558 | 0.374 | 0.446 | 0.216 | 0.135 |
| 0.60 | 0.712 | 0.433 | 0.576 | 0.276 | 0.196 |
| 0.65 | 1.11 | 0.571 | 0.877 | 0.388 | 0.357 |
| 0.70 | 2.1 | 0.947 | 1.57 | 0.622 | 0.768 |
| 0.75 | 4.52 | 2.19 | 3.27 | 1.29 | 1.71 |
| 0.80 | 10 | 6.57 | 7.4 | 3.86 | 3.83 |
| 0.85 | 26.6 | 19.1 | 18.5 | 13.5 | 11.3 |

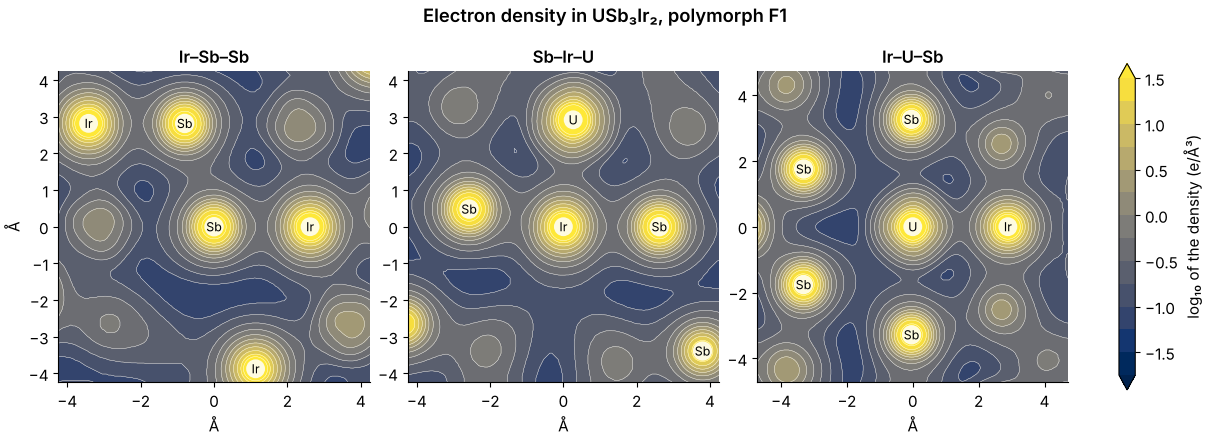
The density of all electrons in planes through Ir–Sb–Sb, Sb–Ir–U and Ir–U–Sb, with contours a quarter of a decade apart. Atoms within 0.35 Å of a plane are labelled.

The electron localisation function, ELF, is near 1 where electrons pair, 0.5 in a uniform gas, and near 0 between closed shells. It was found from the smooth valence orbitals, as the mean of the two spins', on a grid of 48×56×56 points, so it is only qualitative near a nucleus, and means nothing inside the cores. These are its values along the same lines.

| Share | Sb–Ir | Sb–Sb | U–Ir | U–Sb | U–U |
| --- | --- | --- | --- | --- | --- |
| 0.25 | 0.25 | 0.31 | 0.81 | 0.83 | 0.78 |
| 0.30 | 0.41 | 0.42 | 0.78 | 0.76 | 0.62 |
| 0.35 | 0.49 | 0.47 | 0.68 | 0.56 | 0.33 |
| 0.40 | 0.51 | 0.54 | 0.50 | 0.29 | 0.14 |
| 0.45 | 0.53 | 0.66 | 0.36 | 0.17 | 0.09 |
| 0.50 | 0.47 | 0.70 | 0.34 | 0.20 | 0.09 |
| 0.55 | 0.35 | 0.65 | 0.38 | 0.36 | 0.09 |
| 0.60 | 0.27 | 0.54 | 0.40 | 0.47 | 0.14 |
| 0.65 | 0.28 | 0.47 | 0.41 | 0.46 | 0.33 |
| 0.70 | 0.40 | 0.42 | 0.45 | 0.46 | 0.62 |
| 0.75 | 0.58 | 0.31 | 0.55 | 0.42 | 0.78 |

| Pair | Mean ELF where the density is least |
| --- | --- |
| Sb–Ir | 0.49 |
| Sb–Sb | 0.70 |
| U–Ir | 0.32 |
| U–Sb | 0.15 |
| U–U | 0.09 |

Its maxima above 0.6 that lie over 0.45 Å from every nucleus mark bonding pairs, lone pairs, or the closed outer shell of an anion or a cation. One this close to a heavy atom can lie inside its core. In a void with almost no density the function is unreliable. This is the highest beside each site.

| Nearest site | ELF | Fractional position | Distance (Å) | Next nearest | Its distance (Å) |
| --- | --- | --- | --- | --- | --- |
| U2 | 0.86 | 0.521 0.357 0.375 | 0.76 | Ir1 | 2.54 |
| U1 | 0.85 | 0.792 0.018 0.036 | 0.70 | Ir2 | 2.64 |
| Sb6 | 0.70 | 0.771 0.464 0.000 | 1.44 | Sb5 | 1.49 |
| Sb1 | 0.70 | 0.771 0.964 0.500 | 1.45 | Sb4 | 1.48 |
| Sb2 | 0.70 | 0.250 0.964 0.500 | 1.46 | Sb3 | 1.47 |

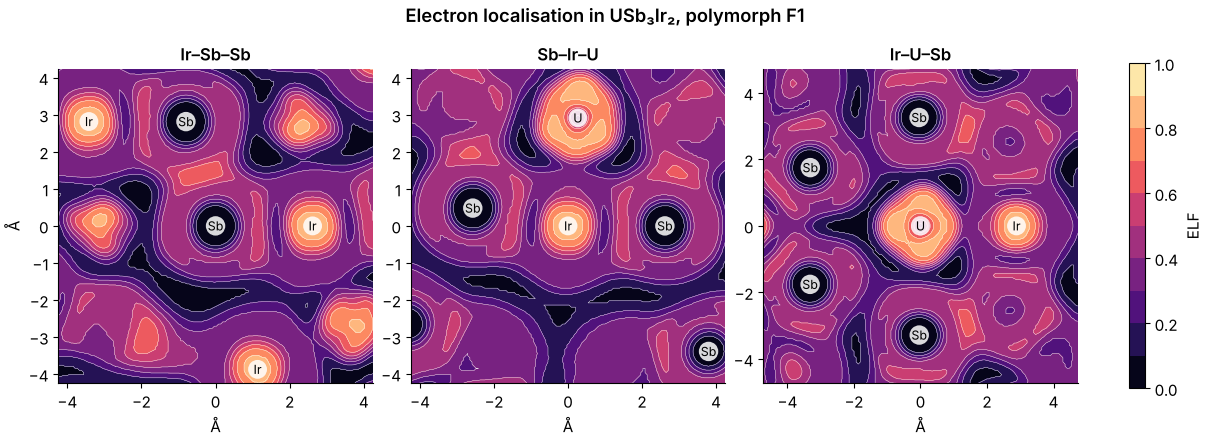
The electron localisation function of the valence electrons in planes through Ir–Sb–Sb, Sb–Ir–U and Ir–U–Sb. Atoms within 0.35 Å of a plane are labelled, and values inside their cores mean nothing. Any specks or ragged edges where the density is low are numerical noise.

VASP averages an electron's electrostatic energy in the smooth density over a small sphere round each nucleus. Between atoms of one element, a lower energy tends to bind the core electrons more tightly. It isn't a core level, which also feels exchange and correlation, and the true shape of the atom's own shells inside its sphere. So calculated core levels can split by more or less. These are VASP's values in eV, with the atoms in order of atomic number.

```
 average (electrostatic) potential at core
       1 -83.6395       2 -83.6387       3 -83.6392       4 -83.6408       5 -83.6408
       6 -83.6361       7 -83.6361       8 -83.6349       9 -83.6395      10 -83.6392
      11 -83.6387      12 -83.6349      13 -93.1723      14 -93.1688      15 -93.1854
      16 -93.1854      17 -93.1688      18 -93.1723      19 -93.2390      20 -93.2390
      21 -90.3591      22 -89.9557      23 -89.9557      24 -90.3591
```

| Site | Energy at the core (eV) | Below the element's mean (eV) | Madelung potential of the Bader charges (V) |
| --- | --- | --- | --- |
| U1 | -90.359 | +0.20 | -11.84 |
| U2 | -89.956 | -0.20 | -10.93 |
| Sb1 | -83.639 | 0.00 | -3.03 |
| Sb2 | -83.639 | 0.00 | -2.98 |
| Sb3 | -83.639 | 0.00 | -2.99 |
| Sb4 | -83.641 | 0.00 | -3.05 |
| Sb5 | -83.636 | 0.00 | -3.08 |
| Sb6 | -83.635 | 0.00 | -3.08 |
| Ir1 | -93.172 | -0.02 | +10.17 |
| Ir2 | -93.169 | -0.02 | +10.15 |
| Ir3 | -93.185 | -0.01 | +10.18 |
| Ir4 | -93.239 | +0.05 | +7.21 |

The Madelung potentials are Ewald sums over point charges at the other nuclei. A higher one binds electrons more tightly, but it leaves out the atom's own charge and the shapes of its neighbours, so it need not follow small shifts. Their energy, E = ½ Σ qV, is -3.50 eV per atom with the Bader charges.
